# Raman spectrum: AlAsXeO5, polymorph S16

The nominal charges in AlAsXeO5 are Al +3, As +5, Xe +2 and O -2.

## The Raman tensors

A vibration scatters light if it changes the polarisability. The modes are from r²SCAN+rVV10. Each allowed mode was frozen in, by 0.03 Å for the atom that moves most and in both senses, and ε∞ was calculated for both in HSE06, in our DFT code, on a mesh of 3×3×1 k-points. The slope of the polarisability is V/4π times that of ε∞, and was averaged over the symmetry. This took the place of third-order perturbation theory, which was used only without spin.

The log of the vibrations tells of the spins.

Our DFT code returned these values of ε∞, as xx, yy, zz, yz, xz and xy, with the normal coordinate Q in Å √amu:

| cm⁻¹ | Symmetry | Q | At +Q | At −Q |
| --- | --- | --- | --- | --- |
| 14.3 | E | 0.8927 | 2.195620 2.195427 2.178055 -0.000147 -0.000024 0.000015 | 2.195432 2.195615 2.178055 0.000145 0.000026 -0.000017 |
| 14.3 | E | 0.8927 | 2.195505 2.195542 2.178055 0.000027 -0.000147 0.000095 | 2.195537 2.195509 2.178055 -0.000023 0.000146 -0.000093 |
| 18.0 | A1 | 0.8770 | 2.195399 2.195399 2.177735 0.000000 0.000000 0.000000 | 2.195670 2.195670 2.178272 0.000000 0.000000 0.000000 |
| 18.2 | E | 0.4586 | 2.195224 2.195828 2.178048 -0.000006 0.000002 0.000095 | 2.195830 2.195222 2.178048 0.000006 -0.000002 -0.000093 |
| 18.2 | E | 0.4586 | 2.195619 2.195433 2.178048 0.000002 0.000006 0.000302 | 2.195431 2.195621 2.178048 -0.000001 -0.000006 -0.000303 |
| 23.2 | A1 | 0.4385 | 2.195520 2.195520 2.178024 0.000000 0.000000 0.000000 | 2.195544 2.195544 2.178028 0.000000 0.000000 0.000000 |
| 29.9 | E | 0.5449 | 2.195434 2.195607 2.178064 0.000171 0.000014 -0.000008 | 2.195615 2.195426 2.178064 -0.000178 -0.000013 0.000006 |
| 29.9 | E | 0.5449 | 2.195523 2.195517 2.178064 -0.000010 0.000174 -0.000090 | 2.195509 2.195531 2.178064 0.000018 -0.000175 0.000091 |
| 31.5 | E | 0.6303 | 2.194604 2.196420 2.178083 -0.000001 0.000000 -0.000342 | 2.196435 2.194590 2.178082 0.000000 0.000001 0.000330 |
| 31.5 | E | 0.6303 | 2.195170 2.195856 2.178082 0.000000 0.000000 0.000921 | 2.195841 2.195183 2.178084 0.000001 -0.000001 -0.000909 |
| 36.2 | E | 0.4561 | 2.195837 2.195206 2.178063 -0.000003 0.000002 0.000091 | 2.195212 2.195832 2.178064 -0.000002 0.000002 -0.000094 |
| 36.2 | E | 0.4561 | 2.195426 2.195617 2.178063 0.000003 -0.000003 0.000315 | 2.195611 2.195432 2.178064 0.000003 -0.000001 -0.000311 |
| 39.3 | A1 | 0.5453 | 2.195710 2.195710 2.178208 0.000000 0.000000 0.000000 | 2.195369 2.195369 2.177748 0.000000 0.000000 0.000000 |
| 42.2 | A1 | 0.6367 | 2.195556 2.195556 2.177894 0.000000 0.000000 0.000000 | 2.195551 2.195551 2.177928 0.000000 0.000000 0.000000 |
| 48.2 | A1 | 0.4322 | 2.195537 2.195537 2.177993 0.000000 0.000000 0.000000 | 2.195538 2.195538 2.177986 0.000000 0.000000 0.000000 |
| 77.7 | A1 | 0.1810 | 2.195537 2.195537 2.178032 0.000000 0.000000 0.000000 | 2.195536 2.195536 2.178035 0.000000 0.000000 0.000000 |
| 78.2 | A1 | 0.1811 | 2.195537 2.195537 2.178030 0.000000 0.000000 0.000000 | 2.195535 2.195535 2.178034 0.000000 0.000000 0.000000 |
| 83.9 | E | 0.6793 | 2.195288 2.196060 2.178178 -0.001729 -0.003291 -0.000745 | 2.196111 2.195239 2.178178 0.001741 0.003307 0.000818 |
| 83.9 | E | 0.6597 | 2.196402 2.194930 2.178170 0.003199 -0.001693 -0.000434 | 2.194884 2.196450 2.178171 -0.003209 0.001677 0.000365 |
| 84.1 | E | 0.6718 | 2.195611 2.195723 2.178178 -0.000116 -0.000124 -0.000031 | 2.195734 2.195600 2.178178 0.000119 0.000146 0.000110 |
| 84.1 | E | 0.6659 | 2.195729 2.195600 2.178176 0.000132 -0.000127 -0.000100 | 2.195589 2.195740 2.178176 -0.000135 0.000106 0.000022 |
| 107.6 | E | 0.2399 | 2.195526 2.195531 2.178062 0.000009 0.000025 -0.000003 | 2.195528 2.195530 2.178062 -0.000016 -0.000033 -0.000001 |
| 107.6 | E | 0.2399 | 2.195531 2.195526 2.178062 -0.000025 0.000017 0.000001 | 2.195529 2.195528 2.178062 0.000033 -0.000008 0.000002 |
| 107.7 | E | 0.2416 | 2.195529 2.195528 2.178062 -0.000008 0.000014 -0.000002 | 2.195525 2.195532 2.178062 0.000002 -0.000005 0.000006 |
| 107.7 | E | 0.2416 | 2.195533 2.195523 2.178062 -0.000006 -0.000010 0.000000 | 2.195526 2.195530 2.178062 0.000013 0.000000 -0.000004 |
| 111.1 | E | 0.1903 | 2.195626 2.195743 2.178149 0.000720 -0.000218 -0.000036 | 2.195632 2.195735 2.178149 -0.000715 0.000221 -0.000038 |
| 111.1 | E | 0.1903 | 2.195740 2.195628 2.178149 -0.000222 -0.000719 0.000041 | 2.195738 2.195630 2.178150 0.000217 0.000716 0.000034 |
| 111.1 | E | 0.1919 | 2.195749 2.195626 2.178151 0.000430 0.002080 0.000021 | 2.195753 2.195624 2.178152 -0.000436 -0.002082 0.000033 |
| 111.1 | E | 0.1919 | 2.195631 2.195744 2.178151 -0.002078 0.000434 -0.000029 | 2.195619 2.195757 2.178151 0.002084 -0.000432 -0.000026 |
| 122.0 | E | 0.3244 | 2.195663 2.195676 2.178166 0.000017 0.000000 -0.000019 | 2.195607 2.195732 2.178166 -0.000006 0.000004 -0.000008 |
| 122.0 | E | 0.3244 | 2.195710 2.195630 2.178166 -0.000003 0.000010 0.000042 | 2.195699 2.195641 2.178166 -0.000008 -0.000014 -0.000015 |
| 122.2 | E | 0.3240 | 2.195944 2.195394 2.178166 0.000063 0.000045 0.000268 | 2.195380 2.195959 2.178166 -0.000060 -0.000056 -0.000196 |
| 122.2 | E | 0.3240 | 2.195908 2.195430 2.178166 0.000050 -0.000056 -0.000318 | 2.195445 2.195894 2.178166 -0.000052 0.000067 0.000246 |
| 186.8 | E | 0.2684 | 2.195637 2.195715 2.178162 -0.000012 0.000005 0.000018 | 2.195644 2.195710 2.178163 -0.000009 0.000006 0.000020 |
| 186.8 | E | 0.2684 | 2.195713 2.195640 2.178162 0.000011 -0.000007 -0.000022 | 2.195711 2.195641 2.178162 0.000010 -0.000004 -0.000016 |
| 186.8 | E | 0.2681 | 2.195655 2.195699 2.178162 -0.000006 0.000010 0.000033 | 2.195650 2.195704 2.178162 -0.000008 0.000009 0.000031 |
| 186.8 | E | 0.2681 | 2.195700 2.195653 2.178162 0.000007 -0.000009 -0.000030 | 2.195702 2.195651 2.178162 0.000008 -0.000011 -0.000035 |
| 195.4 | A1 | 0.6084 | 2.200495 2.200495 2.180993 0.000000 0.000000 0.000000 | 2.191375 2.191375 2.175647 0.000000 0.000000 0.000000 |
| 195.9 | A1 | 0.6084 | 2.195794 2.195794 2.178292 0.000000 0.000000 0.000000 | 2.196081 2.196081 2.178343 0.000000 0.000000 0.000000 |
| 303.6 | E | 0.3285 | 2.195855 2.195794 2.178353 -0.000003 0.000016 -0.000021 | 2.195852 2.195797 2.178353 0.000004 -0.000016 -0.000006 |
| 303.6 | E | 0.3208 | 2.195791 2.195831 2.178339 -0.000016 -0.000003 0.000014 | 2.195776 2.195846 2.178339 0.000015 0.000004 0.000011 |
| 303.6 | E | 0.3182 | 2.195833 2.195779 2.178336 0.000001 0.000002 0.000030 | 2.195826 2.195787 2.178336 -0.000001 -0.000002 0.000009 |
| 303.6 | E | 0.3330 | 2.195818 2.195847 2.178364 0.000003 -0.000001 -0.000025 | 2.195796 2.195869 2.178364 -0.000002 0.000001 -0.000017 |
| 314.1 | E | 0.3368 | 2.196222 2.196039 2.178330 -0.000024 0.000012 -0.000057 | 2.196264 2.195998 2.178330 -0.000027 0.000012 -0.000048 |
| 314.1 | E | 0.3293 | 2.195993 2.196216 2.178317 0.000025 -0.000013 0.000070 | 2.196001 2.196206 2.178316 0.000024 -0.000010 0.000030 |
| 314.4 | E | 0.3258 | 2.192418 2.199764 2.178308 -0.000085 -0.000023 -0.002413 | 2.199868 2.192314 2.178308 0.000063 0.000069 0.002204 |
| 314.4 | E | 0.3676 | 2.198782 2.193703 2.178382 0.000067 -0.000113 -0.004071 | 2.193577 2.198920 2.178381 -0.000037 0.000054 0.004337 |
| 317.9 | E | 0.3468 | 2.196292 2.196078 2.178394 -0.000004 -0.000006 0.000053 | 2.196289 2.196082 2.178394 -0.000014 -0.000003 0.000054 |
| 317.9 | E | 0.3423 | 2.196065 2.196271 2.178384 0.000008 -0.000001 -0.000054 | 2.196065 2.196269 2.178384 0.000010 0.000010 -0.000051 |
| 318.1 | E | 0.3378 | 2.196090 2.196212 2.178372 -0.000015 0.000004 -0.000150 | 2.196357 2.195945 2.178372 0.000002 0.000012 -0.000024 |
| 318.1 | E | 0.3708 | 2.196124 2.196435 2.178440 0.000004 0.000000 0.000252 | 2.196261 2.196297 2.178440 0.000012 -0.000018 -0.000042 |
| 334.6 | A1 | 0.4788 | 2.202921 2.202921 2.194411 0.000000 0.000000 0.000000 | 2.188817 2.188817 2.162617 0.000000 0.000000 0.000000 |
| 334.9 | A1 | 0.4786 | 2.196190 2.196190 2.179143 0.000000 0.000000 0.000000 | 2.195551 2.195551 2.177649 0.000000 0.000000 0.000000 |
| 362.1 | E | 0.2983 | 2.196982 2.194749 2.178436 -0.002888 0.000110 -0.000052 | 2.194587 2.197140 2.178431 0.002861 -0.000112 0.000040 |
| 362.1 | E | 0.2983 | 2.195991 2.195738 2.178434 -0.000097 -0.002873 0.001203 | 2.195899 2.195831 2.178434 0.000124 0.002875 -0.001190 |
| 362.1 | E | 0.2983 | 2.195852 2.195875 2.178434 0.000201 0.000657 -0.000227 | 2.196007 2.195718 2.178432 -0.000178 -0.000643 0.000311 |
| 362.1 | E | 0.2983 | 2.196066 2.195661 2.178434 -0.000661 0.000182 -0.000121 | 2.195528 2.196198 2.178432 0.000639 -0.000197 0.000036 |
| 449.9 | A1 | 0.4715 | 2.196060 2.196060 2.178453 0.000000 0.000000 0.000000 | 2.196090 2.196090 2.178366 0.000000 0.000000 0.000000 |
| 450.2 | A1 | 0.4530 | 2.196010 2.196010 2.178345 0.000000 0.000000 0.000000 | 2.196022 2.196022 2.178396 0.000000 0.000000 0.000000 |
| 530.6 | A1 | 0.5285 | 2.197037 2.197037 2.179373 0.000000 0.000000 0.000000 | 2.197001 2.197001 2.179394 0.000000 0.000000 0.000000 |
| 561.4 | A1 | 0.5338 | 2.197433 2.197433 2.179817 0.000000 0.000000 0.000000 | 2.197523 2.197523 2.179840 0.000000 0.000000 0.000000 |
| 602.6 | E | 0.3073 | 2.195723 2.195725 2.178251 -0.000001 0.000003 -0.000003 | 2.195709 2.195739 2.178251 0.000014 0.000001 -0.000001 |
| 602.6 | E | 0.3073 | 2.195733 2.195714 2.178251 -0.000007 -0.000009 0.000009 | 2.195731 2.195717 2.178251 -0.000005 0.000006 -0.000005 |
| 603.0 | E | 0.2937 | 2.196170 2.195242 2.178232 -0.000347 -0.000712 0.000951 | 2.195253 2.196162 2.178232 0.000340 0.000703 -0.000939 |
| 603.0 | E | 0.2937 | 2.194757 2.196656 2.178232 0.000711 -0.000339 0.000453 | 2.196647 2.194767 2.178232 -0.000704 0.000349 -0.000465 |
| 603.1 | E | 0.2902 | 2.195739 2.195669 2.178227 -0.000022 -0.000045 0.000071 | 2.195681 2.195726 2.178227 0.000015 0.000037 -0.000057 |
| 603.1 | E | 0.2902 | 2.195761 2.195646 2.178227 -0.000038 0.000022 -0.000036 | 2.195633 2.195774 2.178227 0.000045 -0.000015 0.000022 |
| 603.6 | E | 0.3119 | 2.194083 2.197383 2.178253 0.001247 -0.001125 0.001485 | 2.197380 2.194084 2.178254 -0.001245 0.001137 -0.001509 |
| 603.6 | E | 0.3119 | 2.197230 2.194234 2.178254 -0.001131 -0.001252 0.001661 | 2.194238 2.197229 2.178253 0.001130 0.001240 -0.001637 |
| 643.4 | A1 | 0.4482 | 2.196026 2.196026 2.178621 0.000000 0.000000 0.000000 | 2.197562 2.197562 2.179826 0.000000 0.000000 0.000000 |
| 643.5 | A1 | 0.4483 | 2.209345 2.209345 2.188918 0.000000 0.000000 0.000000 | 2.184243 2.184243 2.169602 0.000000 0.000000 0.000000 |
| 947.5 | E | 0.2642 | 2.195257 2.195996 2.178002 0.000205 0.000507 -0.000886 | 2.196011 2.195241 2.178000 -0.000238 -0.000542 0.000902 |
| 947.5 | E | 0.2845 | 2.194670 2.196614 2.177994 0.000584 -0.000219 0.000397 | 2.196596 2.194688 2.177995 -0.000545 0.000258 -0.000416 |
| 947.5 | E | 0.2642 | 2.198172 2.193080 2.178005 -0.001481 -0.000885 0.001493 | 2.193068 2.198185 2.178005 0.001503 0.000847 -0.001470 |
| 947.5 | E | 0.2293 | 2.194322 2.196883 2.178015 0.000744 -0.001281 0.002206 | 2.196892 2.194312 2.178013 -0.000760 0.001309 -0.002222 |
| 947.6 | E | 0.2490 | 2.197296 2.193933 2.178011 -0.000972 0.000621 -0.001053 | 2.193922 2.197307 2.178012 0.000988 -0.000589 0.001031 |
| 947.6 | E | 0.2194 | 2.194683 2.196509 2.178020 0.000528 0.000852 -0.001478 | 2.196517 2.194674 2.178018 -0.000540 -0.000877 0.001495 |
| 947.7 | E | 0.2772 | 2.195999 2.195270 2.178010 -0.000216 0.000342 -0.000573 | 2.195285 2.195986 2.178011 0.000200 -0.000307 0.000543 |
| 947.7 | E | 0.3115 | 2.196282 2.195045 2.178002 -0.000354 -0.000256 0.000421 | 2.195027 2.196299 2.178002 0.000375 0.000211 -0.000383 |
| 984.6 | A1 | 0.2657 | 2.200107 2.200107 2.177207 0.000000 0.000000 0.000000 | 2.191059 2.191059 2.178725 0.000000 0.000000 0.000000 |
| 984.6 | A1 | 0.2656 | 2.196681 2.196681 2.177767 0.000000 0.000000 0.000000 | 2.194484 2.194484 2.178165 0.000000 0.000000 0.000000 |
| 1031.1 | A1 | 0.3649 | 2.182753 2.182753 2.170651 0.000000 0.000000 0.000000 | 2.210195 2.210195 2.185892 0.000000 0.000000 0.000000 |
| 1031.1 | A1 | 0.3658 | 2.194659 2.194659 2.177242 0.000000 0.000000 0.000000 | 2.198300 2.198300 2.179251 0.000000 0.000000 0.000000 |
| 1032.5 | A1 | 0.4215 | 2.196599 2.196599 2.177822 0.000000 0.000000 0.000000 | 2.197021 2.197021 2.178019 0.000000 0.000000 0.000000 |
| 1033.8 | A1 | 0.4187 | 2.196694 2.196694 2.177816 0.000000 0.000000 0.000000 | 2.196992 2.196992 2.178001 0.000000 0.000000 0.000000 |
| 1085.4 | A1 | 0.2641 | 2.195813 2.195813 2.178601 0.000000 0.000000 0.000000 | 2.195797 2.195797 2.178583 0.000000 0.000000 0.000000 |
| 1116.0 | A1 | 0.2637 | 2.195959 2.195959 2.178753 0.000000 0.000000 0.000000 | 2.195987 2.195987 2.178806 0.000000 0.000000 0.000000 |
| 1589.7 | A1 | 0.1706 | 2.199231 2.199231 2.184416 0.000000 0.000000 0.000000 | 2.192693 2.192693 2.172695 0.000000 0.000000 0.000000 |
| 1589.8 | A1 | 0.1706 | 2.193285 2.193285 2.173746 0.000000 0.000000 0.000000 | 2.198638 2.198638 2.183351 0.000000 0.000000 0.000000 |

So the Raman tensors, in Å²/√amu, are as follows, with one for each partner of a degenerate mode.

| cm⁻¹ | Symmetry | xx | yy | zz | yz | xz | xy |
| --- | --- | --- | --- | --- | --- | --- | --- |
| 14.3 | E | 0.006 | -0.006 | 0.000 | -0.009 | -0.001 | 0.001 |
| 14.3 | E | -0.001 | 0.001 | 0.000 | 0.001 | -0.009 | 0.006 |
| 18.0 | A1 | -0.008 | -0.008 | -0.016 | 0.000 | 0.000 | 0.000 |
| 18.2 | E | -0.035 | 0.035 | 0.000 | -0.001 | 0.000 | 0.011 |
| 18.2 | E | 0.011 | -0.011 | 0.000 | 0.000 | 0.001 | 0.035 |
| 23.2 | A1 | -0.001 | -0.001 | 0.000 | 0.000 | 0.000 | 0.000 |
| 29.9 | E | -0.009 | 0.009 | 0.000 | 0.017 | 0.001 | -0.001 |
| 29.9 | E | 0.001 | -0.001 | 0.000 | -0.001 | 0.017 | -0.009 |
| 31.5 | E | -0.077 | 0.077 | 0.000 | 0.000 | 0.000 | -0.028 |
| 31.5 | E | -0.028 | 0.028 | 0.000 | 0.000 | 0.000 | 0.077 |
| 36.2 | E | 0.036 | -0.036 | 0.000 | 0.000 | 0.000 | 0.011 |
| 36.2 | E | -0.011 | 0.011 | 0.000 | 0.000 | 0.000 | 0.036 |
| 39.3 | A1 | 0.017 | 0.017 | 0.022 | 0.000 | 0.000 | 0.000 |
| 42.2 | A1 | 0.000 | 0.000 | -0.001 | 0.000 | 0.000 | 0.000 |
| 48.2 | A1 | 0.000 | 0.000 | 0.000 | 0.000 | 0.000 | 0.000 |
| 77.7 | A1 | 0.000 | 0.000 | 0.000 | 0.000 | 0.000 | 0.000 |
| 78.2 | A1 | 0.000 | 0.000 | -0.001 | 0.000 | 0.000 | 0.000 |
| 83.9 | E | -0.032 | 0.032 | 0.000 | -0.135 | -0.257 | -0.061 |
| 83.9 | E | 0.061 | -0.061 | 0.000 | 0.257 | -0.135 | -0.032 |
| 84.1 | E | -0.005 | 0.005 | 0.000 | -0.009 | -0.011 | -0.006 |
| 84.1 | E | 0.006 | -0.006 | 0.000 | 0.011 | -0.009 | -0.005 |
| 107.6 | E | 0.000 | 0.000 | 0.000 | 0.003 | 0.006 | 0.000 |
| 107.6 | E | 0.000 | 0.000 | 0.000 | -0.006 | 0.003 | 0.000 |
| 107.7 | E | 0.000 | 0.000 | 0.000 | -0.001 | 0.002 | -0.001 |
| 107.7 | E | 0.001 | -0.001 | 0.000 | -0.002 | -0.001 | 0.000 |
| 111.1 | E | -0.001 | 0.001 | 0.000 | 0.200 | -0.061 | 0.000 |
| 111.1 | E | 0.000 | 0.000 | 0.000 | -0.061 | -0.200 | 0.001 |
| 111.1 | E | 0.000 | 0.000 | 0.000 | 0.119 | 0.574 | -0.002 |
| 111.1 | E | 0.002 | -0.002 | 0.000 | -0.574 | 0.119 | 0.000 |
| 122.0 | E | 0.005 | -0.005 | 0.000 | 0.002 | 0.000 | -0.001 |
| 122.0 | E | 0.001 | -0.001 | 0.000 | 0.000 | 0.002 | 0.005 |
| 122.2 | E | 0.046 | -0.046 | 0.000 | 0.010 | 0.008 | 0.038 |
| 122.2 | E | 0.038 | -0.038 | 0.000 | 0.008 | -0.010 | -0.046 |
| 186.8 | E | -0.001 | 0.001 | 0.000 | 0.000 | 0.000 | 0.000 |
| 186.8 | E | 0.000 | 0.000 | 0.000 | 0.000 | 0.000 | -0.001 |
| 186.8 | E | 0.000 | 0.000 | 0.000 | 0.000 | 0.000 | 0.000 |
| 186.8 | E | 0.000 | 0.000 | 0.000 | 0.000 | 0.000 | 0.000 |
| 195.4 | A1 | 0.397 | 0.397 | 0.232 | 0.000 | 0.000 | 0.000 |
| 195.9 | A1 | -0.012 | -0.012 | -0.002 | 0.000 | 0.000 | 0.000 |
| 303.6 | E | 0.000 | 0.000 | 0.000 | -0.001 | 0.003 | -0.001 |
| 303.6 | E | 0.001 | -0.001 | 0.000 | -0.003 | -0.001 | 0.000 |
| 303.6 | E | 0.001 | -0.001 | 0.000 | 0.000 | 0.000 | 0.002 |
| 303.6 | E | 0.002 | -0.002 | 0.000 | 0.000 | 0.000 | -0.001 |
| 314.1 | E | -0.003 | 0.003 | 0.000 | 0.000 | 0.000 | -0.001 |
| 314.1 | E | -0.001 | 0.001 | 0.000 | 0.000 | 0.000 | 0.003 |
| 314.4 | E | -0.605 | 0.605 | 0.000 | -0.012 | -0.007 | -0.375 |
| 314.4 | E | 0.375 | -0.375 | 0.000 | 0.007 | -0.012 | -0.605 |
| 317.9 | E | 0.000 | 0.000 | 0.000 | 0.001 | 0.000 | 0.000 |
| 317.9 | E | 0.000 | 0.000 | 0.000 | 0.000 | -0.001 | 0.000 |
| 318.1 | E | -0.021 | 0.021 | 0.000 | -0.001 | -0.001 | -0.010 |
| 318.1 | E | -0.010 | 0.010 | 0.000 | -0.001 | 0.001 | 0.021 |
| 334.6 | A1 | 0.779 | 0.779 | 1.757 | 0.000 | 0.000 | 0.000 |
| 334.9 | A1 | 0.035 | 0.035 | 0.083 | 0.000 | 0.000 | 0.000 |
| 362.1 | E | 0.212 | -0.212 | 0.000 | -0.510 | 0.020 | -0.008 |
| 362.1 | E | 0.008 | -0.008 | 0.000 | -0.020 | -0.510 | 0.212 |
| 362.1 | E | -0.014 | 0.014 | 0.000 | 0.034 | 0.115 | -0.048 |
| 362.1 | E | 0.048 | -0.048 | 0.000 | -0.115 | 0.034 | -0.014 |
| 449.9 | A1 | -0.002 | -0.002 | 0.005 | 0.000 | 0.000 | 0.000 |
| 450.2 | A1 | -0.001 | -0.001 | -0.003 | 0.000 | 0.000 | 0.000 |
| 530.6 | A1 | 0.002 | 0.002 | -0.001 | 0.000 | 0.000 | 0.000 |
| 561.4 | A1 | -0.004 | -0.004 | -0.001 | 0.000 | 0.000 | 0.000 |
| 602.6 | E | 0.001 | -0.001 | 0.000 | -0.001 | 0.000 | 0.000 |
| 602.6 | E | 0.000 | 0.000 | 0.000 | 0.000 | -0.001 | 0.001 |
| 603.0 | E | 0.083 | -0.083 | 0.000 | -0.062 | -0.127 | 0.170 |
| 603.0 | E | -0.170 | 0.170 | 0.000 | 0.127 | -0.062 | 0.083 |
| 603.1 | E | 0.005 | -0.005 | 0.000 | -0.003 | -0.008 | 0.012 |
| 603.1 | E | 0.012 | -0.012 | 0.000 | -0.008 | 0.003 | -0.005 |
| 603.6 | E | -0.280 | 0.280 | 0.000 | 0.211 | -0.192 | 0.254 |
| 603.6 | E | 0.254 | -0.254 | 0.000 | -0.192 | -0.211 | 0.280 |
| 643.4 | A1 | -0.091 | -0.091 | -0.071 | 0.000 | 0.000 | 0.000 |
| 643.5 | A1 | 1.481 | 1.481 | 1.140 | 0.000 | 0.000 | 0.000 |
| 947.5 | E | -0.076 | 0.076 | 0.000 | 0.044 | 0.105 | -0.179 |
| 947.5 | E | -0.179 | 0.179 | 0.000 | 0.105 | -0.044 | 0.076 |
| 947.5 | E | 0.511 | -0.511 | 0.000 | -0.299 | -0.173 | 0.297 |
| 947.5 | E | -0.297 | 0.297 | 0.000 | 0.173 | -0.299 | 0.511 |
| 947.6 | E | 0.358 | -0.358 | 0.000 | -0.208 | 0.129 | -0.221 |
| 947.6 | E | -0.221 | 0.221 | 0.000 | 0.129 | 0.208 | -0.358 |
| 947.7 | E | 0.068 | -0.068 | 0.000 | -0.040 | 0.062 | -0.107 |
| 947.7 | E | 0.107 | -0.107 | 0.000 | -0.062 | -0.040 | 0.068 |
| 984.6 | A1 | 0.901 | 0.901 | -0.151 | 0.000 | 0.000 | 0.000 |
| 984.6 | A1 | 0.219 | 0.219 | -0.040 | 0.000 | 0.000 | 0.000 |
| 1031.1 | A1 | -1.990 | -1.990 | -1.105 | 0.000 | 0.000 | 0.000 |
| 1031.1 | A1 | -0.263 | -0.263 | -0.145 | 0.000 | 0.000 | 0.000 |
| 1032.5 | A1 | -0.026 | -0.026 | -0.012 | 0.000 | 0.000 | 0.000 |
| 1033.8 | A1 | -0.019 | -0.019 | -0.012 | 0.000 | 0.000 | 0.000 |
| 1085.4 | A1 | 0.002 | 0.002 | 0.002 | 0.000 | 0.000 | 0.000 |
| 1116.0 | A1 | -0.003 | -0.003 | -0.005 | 0.000 | 0.000 | 0.000 |
| 1589.7 | A1 | 1.014 | 1.014 | 1.818 | 0.000 | 0.000 | 0.000 |
| 1589.8 | A1 | -0.830 | -0.830 | -1.490 | 0.000 | 0.000 | 0.000 |

## The lines of a powder

A powder sees only a tensor's mean a and its anisotropy γ, summed in squares over any partners. The activity, here for each primitive cell, is 45a² + 7γ², and the depolarisation ratio is 3γ²/(45a² + 4γ²), which is 0.75 unless the mode keeps the whole symmetry. For the strongest line, at 111 cm⁻¹ (E), a² = 0.0000 and γ² = 2.0598 Å⁴/amu, so 45a² + 7γ² = 14.42. A line's area is the activity times (ν₀ − ν)⁴ (n + 1)/ν, where ν₀ is the laser's 18,797 cm⁻¹ and n is the mode's occupation, here 1.421 at 300 K. These modes include polar ones. Light that is sent straight back makes a wave along its own path, whose field mixes those modes and moves some of their scattering to other frequencies. So the waves were found for 300 directions, and each one's scattering was shared among the modes that it is made of, with a weight of 1/(1 + (Δ/15 cm⁻¹)⁴) for its distance Δ from each. That usually lowers a polar line's activity, and mixing can raise it. The depolarisation ratios are those of the plain tensors. For this line the activity that is seen becomes 14.42. As the share of the light that is sent straight back, this line's is 33.6 × 10⁻⁹ per cm and steradian.

| cm⁻¹ | Symmetry | a² | γ² | Activity (Å⁴/amu) | Activity seen | Depolarisation | Area (strongest = 100) | Kinetic energy and motion |
| --- | --- | --- | --- | --- | --- | --- | --- | --- |
| 14.3 | E | 0 | 0.0007 | 0.0046 | 0.0046 | 0.75 | 1.6 | O 34%, As 31%, Xe 23% |
| 18.0 | A1 | 0.0001 | 0.0001 | 0.0057 | 0.0057 | 0.03 | 1.3 | O 34%, As 31%, Xe 23% |
| 18.2 | E | 0 | 0.0080 | 0.0562 | 0.0562 | 0.75 | 12.0 | Xe 81% |
| 23.2 | A1 | 0 | 0 | 0.0001 | 0.0001 | 0.08 | 0.0 | Xe 81% |
| 29.9 | E | 0 | 0.0022 | 0.0154 | 0.0154 | 0.75 | 1.2 | Xe 76% |
| 31.5 | E | 0 | 0.0402 | 0.281 | 0.281 | 0.75 | 20.6 | Xe 99% |
| 36.2 | E | 0 | 0.0086 | 0.0602 | 0.0602 | 0.75 | 3.4 | Xe 77% |
| 39.3 | A1 | 0.0003 | 0 | 0.0156 | 0.0156 | 0.01 | 0.7 | Xe 76% |
| 42.2 | A1 | 0 | 0 | 0 | 0 | 0.51 | 0.0 | Xe 100% |
| 48.2 | A1 | 0 | 0 | 0 | 0 | 0.50 | 0.0 | Xe 77% |
| 77.7 | A1 | 0 | 0 | 0 | 0 | 0.70 | 0.0 | O 93%; shifts O₂ groups |
| 78.2 | A1 | 0 | 0 | 0 | 0 | 0.75 | 0.0 | O 92%; shifts O₂ groups |
| 83.9 | E | 0 | 0.534 | 3.74 | 3.74 | 0.75 | 43.1 | As 48%, O 40% |
| 84.1 | E | 0 | 0.0015 | 0.0106 | 0.0106 | 0.75 | 0.1 | As 48%, O 40% |
| 107.6 | E | 0 | 0.0003 | 0.0020 | 0.0020 | 0.75 | 0.0 | O 93%; shifts O₂ groups |
| 107.7 | E | 0 | 0 | 0.0003 | 0.0003 | 0.75 | 0.0 | O 93%; shifts O₂ groups |
| 111.1 | E | 0 | 0.261 | 1.83 | 1.83 | 0.75 | 12.7 | O 97%; turns O₂ groups |
| 111.1 | E | 0 | 2.06 | 14.4 | 14.4 | 0.75 | 100.0 | O 97%; turns O₂ groups |
| 122.0 | E | 0 | 0.0002 | 0.0011 | 0.0011 | 0.75 | 0.0 | O 87% |
| 122.2 | E | 0 | 0.0224 | 0.157 | 0.157 | 0.75 | 0.9 | O 87% |
| 186.8 | E | 0 | 0 | 0 | 0.0001 | 0.75 | 0.0 | O 97% |
| 186.8 | E | 0 | 0 | 0 | 0 | 0.75 | 0.0 | O 97% |
| 195.4 | A1 | 0.117 | 0.0269 | 5.45 | 5.45 | 0.02 | 14.3 | As 69%, O 17% |
| 195.9 | A1 | 0.0001 | 0.0001 | 0.0044 | 0.0044 | 0.08 | 0.0 | As 69%, O 17% |
| 303.6 | E | 0 | 0.0001 | 0.0004 | 0.0004 | 0.75 | 0.0 | O 79% |
| 303.6 | E | 0 | 0 | 0.0002 | 0.0001 | 0.75 | 0.0 | O 79% |
| 314.1 | E | 0 | 0.0001 | 0.0005 | 0.0005 | 0.75 | 0.0 | O 80% |
| 314.4 | E | 0 | 3.04 | 21.3 | 21.3 | 0.75 | 26.5 | O 80% |
| 317.9 | E | 0 | 0 | 0 | 0.0069 | 0.75 | 0.0 | O 81% |
| 318.1 | E | 0 | 0.0032 | 0.0226 | 0.0226 | 0.75 | 0.0 | O 81% |
| 334.6 | A1 | 1.22 | 0.955 | 61.7 | 61.6 | 0.05 | 69.9 | O 60%, Al 39% |
| 334.9 | A1 | 0.0026 | 0.0022 | 0.133 | 0.133 | 0.05 | 0.2 | O 60%, Al 39% |
| 362.1 | E | 0 | 1.83 | 12.8 | 12.8 | 0.75 | 13.0 | O 88% |
| 362.1 | E | 0 | 0.101 | 0.709 | 0.709 | 0.75 | 0.7 | O 88% |
| 449.9 | A1 | 0 | 0 | 0.0003 | 0.0003 | 0.70 | 0.0 | As 43%, Al 39%, O 19% |
| 450.2 | A1 | 0 | 0 | 0.0001 | 0.0001 | 0.13 | 0.0 | Al 42%, As 41%, O 16% |
| 530.6 | A1 | 0 | 0 | 0.0001 | 0.0001 | 0.37 | 0.0 | O 63%, Al 35% |
| 561.4 | A1 | 0 | 0 | 0.0006 | 0.0006 | 0.06 | 0.0 | O 67%, Al 30% |
| 602.6 | E | 0 | 0 | 0.0001 | 0.0075 | 0.75 | 0.0 | Al 55%, O 23%, As 22% |
| 603.0 | E | 0 | 0.335 | 2.35 | 2.33 | 0.75 | 1.2 | Al 55%, O 23%, As 22% |
| 603.1 | E | 0 | 0.0014 | 0.0097 | 0.0343 | 0.75 | 0.0 | Al 55%, O 23%, As 22% |
| 603.6 | E | 0 | 1.35 | 9.42 | 9.41 | 0.75 | 4.7 | Al 55%, O 23%, As 22% |
| 643.4 | A1 | 0.0071 | 0.0004 | 0.321 | 0.322 | 0.00 | 0.1 | Al 43%, O 36%, As 21% |
| 643.5 | A1 | 1.87 | 0.117 | 85.0 | 85.0 | 0.00 | 39.2 | Al 43%, O 36%, As 21% |
| 947.5 | E | 0 | 0.305 | 2.13 | 2.78 | 0.75 | 0.8 | O 84%; stretches As–O and Al–O |
| 947.5 | E | 0 | 2.81 | 19.7 | 19.0 | 0.75 | 5.4 | O 84%; stretches As–O and Al–O |
| 947.6 | E | 0 | 1.42 | 9.97 | 9.60 | 0.75 | 2.7 | O 84%; stretches As–O and Al–O |
| 947.7 | E | 0 | 0.129 | 0.900 | 1.33 | 0.75 | 0.4 | O 84%; stretches As–O and Al–O |
| 984.6 | A1 | 0.303 | 1.11 | 21.4 | 21.4 | 0.18 | 5.8 | O 87%; stretches As–O and Al–O |
| 984.6 | A1 | 0.0176 | 0.0668 | 1.26 | 1.26 | 0.19 | 0.3 | O 87%; stretches As–O and Al–O |
| 1031.1 | A1 | 2.87 | 0.782 | 135 | 135 | 0.02 | 34.2 | O 100%; stretches As–O and Al–O |
| 1031.1 | A1 | 0.0502 | 0.0139 | 2.36 | 2.30 | 0.02 | 0.6 | O 100%; stretches As–O and Al–O |
| 1032.5 | A1 | 0.0005 | 0.0002 | 0.0227 | 0.0142 | 0.03 | 0.0 | O 94%; stretches As–O and Al–O |
| 1033.8 | A1 | 0.0003 | 0.0001 | 0.0125 | 0.0121 | 0.01 | 0.0 | O 94%; stretches As–O and Al–O |
| 1085.4 | A1 | 0 | 0 | 0.0001 | 0.0001 | 0.00 | 0.0 | O 86%; stretches Al–O and As–O |
| 1116.0 | A1 | 0 | 0 | 0.0006 | 0.0006 | 0.03 | 0.0 | O 84%; stretches As–O and Al–O |
| 1589.7 | A1 | 1.64 | 0.646 | 78.5 | 78.5 | 0.03 | 11.3 | O 100%; stretches O–O |
| 1589.8 | A1 | 1.10 | 0.435 | 52.7 | 52.7 | 0.03 | 7.6 | O 100%; stretches O–O |

The Raman tensors are static ones, which hold for a laser well below the crystal's electronic transitions. On its k-mesh, r²SCAN+rVV10 gives a gap of 2.36 eV and a smallest direct gap of 2.38 eV. The HSE06 run for the field gives a gap of 3.58 eV on its own mesh. The laser's 2.33 eV is 0.03 eV below the smallest calculated gap, where the approach to resonance can already strengthen some lines more than others.

These gaps are only a guide to where absorption starts, since semilocal functionals tend to make gaps too small, a k-mesh can miss the band edges, and excitons are left out. The modes' frequencies and symmetries don't depend on the laser, but the strengths are those of scattering far from resonance, and a spectrum measured with this laser may have different ones.

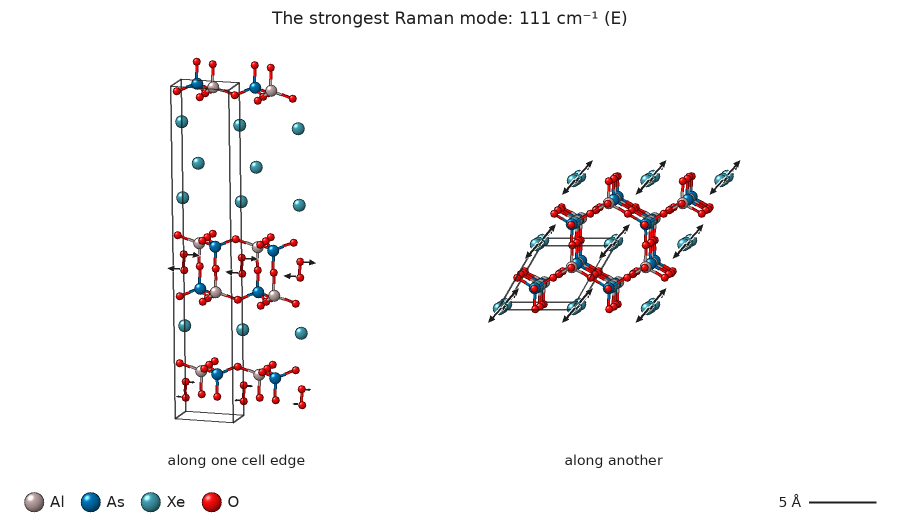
The strongest Raman mode of polymorph S16 of AlAsXeO5, at 111 cm⁻¹ (E). Its kinetic energy and motion: O 97%; turns O₂ groups. One of its partners is drawn. The arrows give the atoms' displacements, much enlarged and seen along two edges of the cell. Those under 15% of the largest are left out.

With each line a Lorentzian of 6 cm⁻¹, an assumed width, the spectrum's peaks are as follows, in % of the tallest.

| cm⁻¹ | Height |
| --- | --- |
| 18 | 13.4 |
| 32 | 20.8 |
| 84 | 39.4 |
| 111 | 100.0 |
| 196 | 12.9 |
| 314 | 24.8 |
| 334 | 62.4 |
| 362 | 12.9 |
| 604 | 5.4 |
| 644 | 34.8 |
| 948 | 8.2 |
| 984 | 5.6 |
| 1031 | 30.8 |
| 1590 | 16.7 |

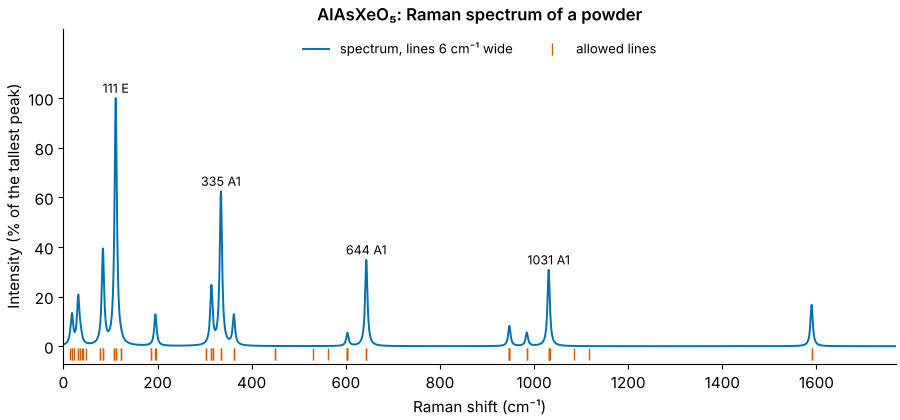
The Stokes Raman spectrum of a powder of polymorph S16 of AlAsXeO5, for a laser at 532 nm and 300 K, with resonance left out, with an assumed width of 6 cm⁻¹. The ticks mark every real line that symmetry allows.

## Error bars

Strong modes were repeated from a mesh of 5×5×1, which returned:

| cm⁻¹ | Symmetry | Q | At +Q | At −Q |
| --- | --- | --- | --- | --- |
| 334.6 | A1 | 0.4788 | 2.205628 2.205628 2.194318 0.000000 0.000000 0.000000 | 2.191394 2.191394 2.162536 0.000000 0.000000 0.000000 |
| 111.1 | E | 0.1919 | 2.198267 2.198384 2.178064 -0.002080 0.000435 -0.000028 | 2.198259 2.198394 2.178064 0.002085 -0.000432 -0.000026 |

For the mode at 335 cm⁻¹ (A1), the tensor above, which is averaged over the symmetry, has a summed square of 4.301 Å⁴/amu. Times (8πQ/V)², with V = 664.94 Å³, that is 0.001409 for the change in ε∞. The repeat gives 0.001415, which differs by 1%, rounded up. For the mode at 111 cm⁻¹ (E), the tensor above, which is averaged over the symmetry, has a summed square of 0.6866 Å⁴/amu. Times (8πQ/V)², with V = 664.94 Å³, that is 3.613e-05 for the change in ε∞. The repeat gives 3.619e-05, which differs by 1%, rounded up. The areas are uncertain by about as much.

The error bars are numerical, and rounded up. They leave out the functional's own error, which is usually the larger, and all effects of temperature.

```
Our DFT code, HSE06 with spin, ε∞ of a frozen mode: 32 atoms (P3m1 at rest), 3×3×1 k-points, 500 eV, 57 s (median of 184 runs) on one NVIDIA GB200 GPU
Our DFT code, HSE06 with spin, ε∞ of a frozen mode, from a finer mesh: 32 atoms (P3m1 at rest), 5×5×1 k-points, 500 eV, 107 s (median of 5 runs) on one NVIDIA GB200 GPU
```

## Limits

The polarisability is the static one. Widths are assumed, and overtones and longitudinal lines are left out.
